# Phonon polaritons: La2CeZn3Pb3Br21, polymorph F1

The nominal charges in La2CeZn3Pb3Br21 are La +3, Ce +3, Zn +2, Pb +2 and Br -1.

The state of this polymorph that was run is F1-1.

The modes are from r²SCAN+rVV10 with a Hubbard U of 3.99 eV on Ce, and the response to a field from HSE06, in our DFT code. The log of the vibrations tells of the spins and the U.

Light and a polar vibration of the same frequency mix into a phonon polariton. Its wave vector is k = 2πν√ε(ν), where ε(ν) is ε∞ plus each mode's S/(ν₀² − ν²). The strengths S follow from the Born charges and the modes, and are printed in the log of the infrared spectrum.

With ε∞ of 4.132, 4.293 and 4.266 along x, y and z, and without damping, these give the following. A dash marks a negative permittivity, at which no wave travels. Only the diagonal is used, which is approximate in a crystal of this low symmetry.

| cm⁻¹ | ε xx | ε yy | ε zz | k/2π along x, y, z's fields (cm⁻¹) |
| --- | --- | --- | --- | --- |
| 5.4 | 11.95 | 13.42 | 12.38 | 19 20 19 |
| 10.4 | 12.19 | 13.76 | 12.51 | 36 39 37 |
| 15.4 | 12.67 | 14.43 | 12.75 | 55 59 55 |
| 20.4 | 13.70 | 15.80 | 13.13 | 75 81 74 |
| 25.4 | 15.96 | 19.40 | 13.72 | 101 112 94 |
| 30.4 | 51.51 | 93.61 | 17.08 | 218 294 126 |
| 35.4 | 7.74 | 6.60 | 15.40 | 98 91 139 |
| 40.4 | 14.63 | 8.02 | 16.63 | 155 114 165 |
| 45.4 | 10.34 | -26.96 | 20.65 | 146 – 206 |
| 50.4 | 7.42 | 2.39 | -0.04 | 137 78 – |
| 55.4 | 5.47 | 9.25 | 28.81 | 130 168 297 |
| 60.4 | 26.40 | 43.73 | -17.88 | 310 399 – |
| 65.4 | 9.94 | -1.48 | -38.23 | 206 – – |
| 70.4 | 8.69 | 8.07 | 14.83 | 208 200 271 |
| 75.4 | 14.11 | 13.13 | 4.61 | 283 273 162 |
| 80.4 | 41.49 | 14.36 | 7.52 | 518 305 220 |
| 85.4 | -14.18 | 8.64 | 7.04 | – 251 227 |
| 90.4 | 2.46 | 7.77 | 3.29 | 142 252 164 |
| 95.4 | -5.79 | 95.22 | 19.46 | – 931 421 |
| 100.4 | 10.56 | 21.61 | 5.62 | 326 467 238 |
| 105.4 | -16.65 | -49.86 | -123.02 | – – – |
| 110.4 | 3.79 | 11.01 | 3.85 | 215 366 217 |
| 115.4 | 37.01 | 33.12 | 11.32 | 702 664 388 |
| 120.4 | 7.29 | 35.58 | 24.73 | 325 718 599 |
| 125.4 | 8.62 | 29.24 | 43.48 | 368 678 827 |
| 130.4 | -4.10 | -23.44 | -7.06 | – – – |
| 135.4 | 15.45 | 3.20 | 16.17 | 532 242 544 |
| 140.4 | -14.55 | -2.49 | -5.10 | – – – |
| 145.4 | 8.53 | 11.56 | 11.68 | 425 494 497 |
| 150.4 | 40.41 | -4.43 | 40.20 | 956 – 954 |
| 155.4 | 1.82 | -4.62 | -21.21 | 210 – – |
| 160.4 | -14.76 | -0.05 | -5.93 | – – – |
| 165.4 | -12.84 | -9.78 | -7.06 | – – – |
| 170.4 | -3.45 | -0.77 | -1.82 | – – – |
| 175.4 | -1.12 | 0.67 | -0.19 | – 143 – |
| 180.4 | -0.54 | 1.52 | 1.25 | – 222 202 |
| 185.4 | 0.20 | -0.75 | -3.30 | 83 – – |
| 190.4 | 1.18 | 1.97 | 1.31 | 207 267 218 |
| 195.4 | 1.97 | 2.77 | 2.44 | 274 325 305 |
| 200.4 | 3.42 | 3.93 | 4.33 | 370 397 417 |
| 205.4 | -2.96 | 1.23 | -3.44 | – 228 – |
| 210.4 | 1.49 | 5.09 | 2.55 | 257 475 336 |
| 215.4 | 5.23 | 28.10 | 13.45 | 493 1142 790 |
| 220.4 | 1.62 | -1.67 | 1.15 | 280 – 236 |
| 225.4 | 2.32 | 1.74 | 4.64 | 344 297 486 |
| 230.4 | 2.73 | -1.71 | -5.98 | 381 – – |
| 235.4 | 3.39 | 0.94 | 0.02 | 433 229 37 |
| 240.4 | 4.76 | 1.60 | 1.15 | 525 304 258 |
| 245.4 | 75.66 | 3.36 | 6.02 | 2135 450 602 |
| 250.4 | -0.10 | 2.09 | 1.66 | – 362 322 |
| 255.4 | 1.36 | 2.31 | 1.98 | 297 388 359 |
| 260.4 | 1.88 | 2.47 | 2.19 | 357 409 385 |
| 265.4 | 2.18 | 2.60 | 2.35 | 392 428 407 |
| 270.4 | 2.38 | 2.71 | 2.49 | 417 445 426 |
| 275.4 | 2.53 | 2.81 | 2.60 | 438 461 444 |
| 280.4 | 2.65 | 2.89 | 2.70 | 456 477 461 |
| 285.4 | 2.75 | 2.97 | 2.79 | 473 492 477 |
| 290.4 | 2.84 | 3.04 | 2.87 | 489 506 492 |
| 295.4 | 2.91 | 3.10 | 2.94 | 504 520 507 |
| 300.4 | 2.98 | 3.16 | 3.01 | 518 534 521 |
| 305.4 | 3.04 | 3.21 | 3.07 | 532 547 535 |
| 310.4 | 3.09 | 3.26 | 3.12 | 546 560 548 |

Where some of the whole tensor's principal values are negative and others positive the crystal is hyperbolic, and guides light on cones. These are the ranges over which the number of negative values stays the same, leaving out those narrower than 3 cm⁻¹:

| From (cm⁻¹) | To (cm⁻¹) | Signs |
| --- | --- | --- |
| 31 | 35 | one principal value negative |
| 132 | 136 | one principal value negative |
| 141 | 144 | one principal value negative |
| 167 | 177 | two negative |
| 179 | 183 | one principal value negative |
| 185 | 191 | one principal value negative |
| 204 | 211 | one principal value negative |
| 216 | 228 | one principal value negative |
| 229 | 236 | one principal value negative |
| 248 | 251 | one principal value negative |

A flat face binds a surface polariton near where ε rises through −1, and a small sphere resonates where it rises through −2. Taking each axis as if it were isotropic, and leaving out crossings that lie within 1 cm⁻¹ of a mode with strength along that axis:

| Axis | ε = −1 (cm⁻¹) | ε = −2 (cm⁻¹) |
| --- | --- | --- |
| x | 33, 103, 141, 179, 206, 249 | 33, 102, 131, 141, 173, 206 |
| y | 97, 141, 170, 221, 231 | 97, 168, 220, 230 |
| z | 74, 95, 186, 206, 218, 233 | 74, 94, 170, 206, 218, 232 |

With a break of under 0.5 cm⁻¹ taken as none, the widest band in which ε is under −1 is 164.6–176.1 cm⁻¹ along x, 151.9–159.3 cm⁻¹ along y and 151.9–163.8 cm⁻¹ along z. Such a band can end within 1 cm⁻¹ of a mode, and so at a crossing that the table leaves out.

Along z the end at 163.8 cm⁻¹ is only a weak mode's break. With breaks of under 2 cm⁻¹ passed over, as a little damping would close them, the band goes on to 172.7 cm⁻¹.

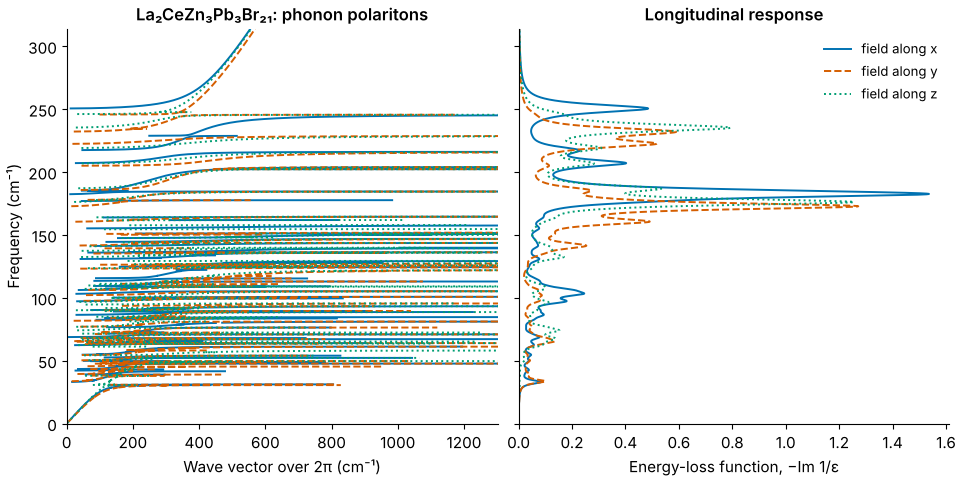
Left: the dispersion of light in polymorph F1 of La2CeZn3Pb3Br21, without damping, for a field along each Cartesian axis. No wave travels where a curve is missing. Right: the energy-loss function with the assumed widths, which peaks at the longitudinal frequencies.

The widest ranges over which it is hyperbolic without a break, on a grid with steps of 0.05 cm⁻¹, are 122–155, 167–183 and 216–228 cm⁻¹.
